# Inelastic neutron scattering: Au5I4Cl, polymorph F2

The nominal charges in Au5I4Cl are Au +1, I -1 and Cl -1.

The phonons here are calculated in the learned interatomic potential that was used for the structure search.

A neutron that creates a phonon loses that phonon's energy, so the scattering at each momentum transfer Q maps the spectrum. For one mode of angular frequency ω and eigenvector e, the strength is |Σ b·exp(−Q·U·Q/2)·(Q·e)/√m|²·(n + 1)·ħ/(2ω). Σ runs over the primitive cell's N atoms, b is the natural element's coherent scattering length in pymatgen's table, U the atom's mean square displacement, m its mass and n the mode's occupation. The dynamical matrix is taken at Q with the atoms' positions in its phases, so e already holds the phase factor through which the atoms interfere. S(Q, E) is the sum of the strengths in an energy bin, averaged over the directions of Q, and divided by N and by the bin's width. Modes under 0.1 THz are left out.

Polymorph F2 is an ensemble of orderings. This covers ordering F2-19 (P1, 40 atoms), ordering F2-64 (P1, 40 atoms), ordering F2-1 (C2/m, 20 atoms) and ordering F2-186 (P1, 40 atoms), which stand for 34%, 29%, 24% and 13% of its weight at 300 K, each for itself and for any uncalculated orderings that are assigned to it.

## Ordering F2-19

The phonons are the learned potential's, from a supercell of 1320 atoms. In each of 40 shells of Q, 0.25 1/Å thick, 100 vectors were drawn at random. The table gives S(Q, E) in thousandths of fm² per meV and atom, averaged over ranges of Q in 1/Å. Empty rows are skipped. Below the optical modes the scattering comes from few of the vectors, and is the least sure. Warming fills the low modes, but its thermal factor also weakens every one-phonon line, so the warm spectrum can lie under the cold one at high energies.

| Energy (meV) | 20 K, Q 0 to 2 | 20 K, Q 2 to 4 | 20 K, Q 4 to 6 | 20 K, Q 6 to 8 | 20 K, Q 8 to 10 | 300 K, Q 2 to 10 |
| --- | --- | --- | --- | --- | --- | --- |
| 0.0 to 1.0 | 0.5 | 36.0 | 112.3 | 68.4 | 294.4 | 423.0 |
| 1.0 to 2.0 | 7.3 | 98.6 | 296.2 | 558.5 | 803.2 | 1217.3 |
| 2.0 to 2.9 | 13.0 | 215.0 | 421.6 | 841.8 | 1427.8 | 1630.9 |
| 2.9 to 3.9 | 15.4 | 230.5 | 553.2 | 979.8 | 1410.8 | 1580.2 |
| 3.9 to 4.9 | 9.7 | 121.9 | 303.5 | 542.3 | 830.2 | 756.3 |
| 4.9 to 5.9 | 14.3 | 121.6 | 323.5 | 563.9 | 801.3 | 633.7 |
| 5.9 to 6.9 | 9.8 | 85.3 | 224.7 | 392.5 | 566.8 | 392.1 |
| 6.9 to 7.9 | 10.2 | 61.6 | 146.4 | 262.2 | 418.0 | 246.3 |
| 7.9 to 8.8 | 8.0 | 42.1 | 109.5 | 201.1 | 295.0 | 167.4 |
| 8.8 to 9.8 | 4.8 | 26.5 | 73.1 | 113.2 | 191.8 | 98.0 |
| 9.8 to 10.8 | 0.3 | 2.2 | 2.5 | 8.0 | 12.9 | 5.3 |
| 10.8 to 11.8 | 8.8 | 64.7 | 151.8 | 261.1 | 392.7 | 141.9 |
| 11.8 to 12.8 | 8.8 | 62.5 | 150.6 | 242.3 | 393.2 | 138.5 |
| 12.8 to 13.8 | 0.7 | 5.3 | 12.5 | 23.5 | 37.0 | 13.4 |
| 13.8 to 14.7 | 1.2 | 8.4 | 22.8 | 41.0 | 63.9 | 22.0 |
| 14.7 to 15.7 | 0.5 | 3.2 | 9.6 | 15.7 | 18.8 | 8.1 |
| 15.7 to 16.7 | 1.0 | 6.9 | 17.5 | 33.3 | 45.4 | 15.6 |
| 16.7 to 17.7 | 0.9 | 7.3 | 18.4 | 31.2 | 48.5 | 14.9 |
| 17.7 to 18.7 | 1.0 | 7.3 | 20.0 | 36.9 | 50.7 | 15.7 |
| 18.7 to 19.7 | 1.3 | 9.1 | 24.5 | 43.4 | 65.0 | 18.6 |
| 19.7 to 20.6 | 0.1 | 0.5 | 1.0 | 2.1 | 3.2 | 0.9 |
| 20.6 to 21.6 | 1.3 | 8.6 | 23.2 | 39.6 | 59.4 | 16.3 |
| 21.6 to 22.6 | 1.3 | 6.4 | 16.8 | 35.2 | 43.9 | 12.2 |
| 22.6 to 23.6 | 1.3 | 7.7 | 19.8 | 35.5 | 51.0 | 13.3 |
| 23.6 to 24.6 | 1.0 | 5.5 | 13.3 | 27.7 | 36.7 | 10.2 |
| 24.6 to 25.6 | 1.3 | 4.1 | 12.0 | 21.8 | 31.0 | 8.5 |
| 25.6 to 26.5 | 1.6 | 4.7 | 13.3 | 24.7 | 40.0 | 9.8 |
| 27.5 to 28.5 | 3.6 | 18.4 | 48.6 | 89.8 | 127.8 | 27.2 |
| 28.5 to 29.5 | 3.5 | 16.1 | 51.5 | 91.0 | 115.8 | 26.7 |
| 37.4 to 38.3 | 6.6 | 36.5 | 95.0 | 171.0 | 224.4 | 45.4 |

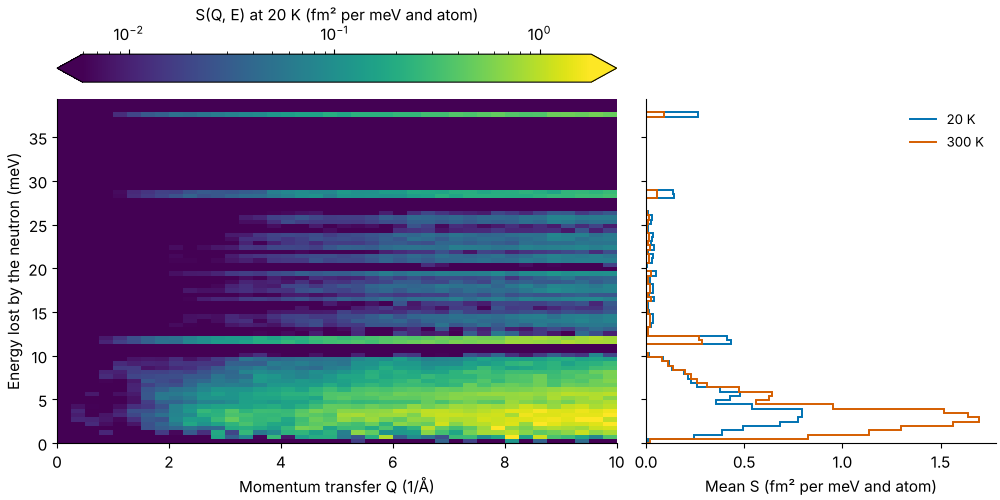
The coherent one-phonon scattering by a powder of ordering F2-19 at 20 K (left, on a logarithmic scale), and its mean over Q from 2 to 10 1/Å at two temperatures (right). The speckle comes from sampling 100 vectors in each shell of Q.

These are the peaks of the mean spectrum at 20 K. A peak is a bin, 0.49 meV wide, that stands over three combined standard errors above the dip between it and any higher one. The search starts after the first bin that lies wholly above 0.1 THz, and at most the ten highest are listed.

| Energy (meV) | THz | S (fm² per meV and atom) | Standard error of S over ten batches of directions |
| --- | --- | --- | --- |
| 3.2 | 0.77 | 0.7945 | ±0.0260 |
| 5.7 | 1.37 | 0.4782 | ±0.0115 |
| 11.6 | 2.79 | 0.4352 | ±0.0105 |
| 14.5 | 3.51 | 0.0344 | ±0.0010 |
| 16.5 | 3.98 | 0.0405 | ±0.0008 |
| 17.9 | 4.34 | 0.0369 | ±0.0014 |
| 19.4 | 4.69 | 0.0526 | ±0.0015 |
| 22.4 | 5.41 | 0.0412 | ±0.0008 |
| 28.3 | 6.83 | 0.1423 | ±0.0048 |
| 37.6 | 9.09 | 0.2635 | ±0.0051 |

## Ordering F2-64

The phonons are the learned potential's, from a supercell of 1360 atoms. In each of 40 shells of Q, 0.25 1/Å thick, 100 vectors were drawn at random. The table gives S(Q, E) in thousandths of fm² per meV and atom, averaged over ranges of Q in 1/Å. Empty rows are skipped. Below the optical modes the scattering comes from few of the vectors, and is the least sure. Warming fills the low modes, but its thermal factor also weakens every one-phonon line, so the warm spectrum can lie under the cold one at high energies.

| Energy (meV) | 20 K, Q 0 to 2 | 20 K, Q 2 to 4 | 20 K, Q 4 to 6 | 20 K, Q 6 to 8 | 20 K, Q 8 to 10 | 300 K, Q 2 to 10 |
| --- | --- | --- | --- | --- | --- | --- |
| 0.0 to 1.0 | 0.8 | 59.5 | 28.0 | 151.9 | 419.2 | 524.4 |
| 1.0 to 2.1 | 7.3 | 112.3 | 301.9 | 385.4 | 820.2 | 1096.0 |
| 2.1 to 3.1 | 16.9 | 214.4 | 552.1 | 884.3 | 1430.2 | 1678.8 |
| 3.1 to 4.1 | 12.6 | 215.2 | 516.4 | 968.5 | 1387.7 | 1448.9 |
| 4.1 to 5.2 | 10.0 | 102.3 | 255.0 | 445.2 | 654.8 | 586.5 |
| 5.2 to 6.2 | 14.1 | 130.1 | 301.1 | 587.4 | 816.4 | 612.4 |
| 6.2 to 7.2 | 10.2 | 80.9 | 182.7 | 392.0 | 515.9 | 336.1 |
| 7.2 to 8.3 | 9.7 | 53.6 | 143.6 | 255.7 | 340.4 | 217.0 |
| 8.3 to 9.3 | 6.4 | 28.1 | 82.1 | 134.1 | 227.7 | 111.7 |
| 9.3 to 10.3 | 2.7 | 18.0 | 39.0 | 69.8 | 117.6 | 53.8 |
| 10.3 to 11.4 | 6.8 | 54.5 | 125.8 | 232.1 | 258.6 | 116.1 |
| 11.4 to 12.4 | 6.2 | 39.9 | 99.4 | 171.8 | 243.8 | 87.9 |
| 12.4 to 13.4 | 2.7 | 18.2 | 46.3 | 75.1 | 114.3 | 37.0 |
| 13.4 to 14.5 | 2.4 | 17.6 | 46.5 | 82.2 | 115.5 | 39.7 |
| 14.5 to 15.5 | 1.0 | 7.0 | 17.7 | 34.5 | 49.4 | 17.3 |
| 15.5 to 16.5 | 0.5 | 3.2 | 8.4 | 16.9 | 21.4 | 7.9 |
| 16.5 to 17.6 | 0.8 | 6.5 | 17.0 | 26.4 | 41.2 | 13.1 |
| 17.6 to 18.6 | 1.2 | 8.0 | 24.1 | 40.3 | 60.0 | 17.6 |
| 18.6 to 19.7 | 1.0 | 6.9 | 17.4 | 29.8 | 49.0 | 13.7 |
| 19.7 to 20.7 | 0.1 | 1.0 | 2.2 | 4.1 | 7.4 | 2.0 |
| 20.7 to 21.7 | 0.7 | 5.5 | 11.3 | 22.8 | 35.6 | 9.5 |
| 21.7 to 22.8 | 1.6 | 9.6 | 24.4 | 45.4 | 66.6 | 17.0 |
| 22.8 to 23.8 | 1.1 | 6.6 | 16.7 | 29.9 | 50.2 | 11.6 |
| 23.8 to 24.8 | 1.0 | 4.8 | 12.2 | 24.4 | 32.4 | 9.0 |
| 24.8 to 25.9 | 1.2 | 3.8 | 11.5 | 19.3 | 35.2 | 8.3 |
| 25.9 to 26.9 | 1.3 | 3.8 | 10.7 | 18.0 | 33.4 | 7.8 |
| 26.9 to 27.9 | 1.7 | 9.8 | 26.2 | 50.5 | 69.6 | 13.2 |
| 27.9 to 29.0 | 3.4 | 16.4 | 48.4 | 84.5 | 118.4 | 24.7 |
| 30.0 to 31.0 | 1.8 | 8.3 | 26.5 | 42.5 | 58.4 | 11.9 |
| 36.2 to 37.2 | 1.4 | 10.2 | 24.6 | 42.6 | 59.9 | 10.2 |
| 37.2 to 38.3 | 3.1 | 17.5 | 45.3 | 74.5 | 118.6 | 20.6 |
| 39.3 to 40.3 | 1.7 | 7.4 | 20.7 | 31.0 | 55.2 | 7.6 |

These are the peaks of the mean spectrum at 20 K. A peak is a bin, 0.52 meV wide, that stands over three combined standard errors above the dip between it and any higher one. The search starts after the first bin that lies wholly above 0.1 THz, and at most the ten highest are listed.

| Energy (meV) | THz | S (fm² per meV and atom) | Standard error of S over ten batches of directions |
| --- | --- | --- | --- |
| 2.3 | 0.56 | 0.8260 | ±0.0417 |
| 5.4 | 1.31 | 0.5105 | ±0.0131 |
| 10.6 | 2.56 | 0.2092 | ±0.0051 |
| 11.6 | 2.81 | 0.2568 | ±0.0075 |
| 13.2 | 3.19 | 0.1194 | ±0.0047 |
| 27.7 | 6.69 | 0.0780 | ±0.0023 |
| 30.8 | 7.44 | 0.0678 | ±0.0023 |
| 36.5 | 8.82 | 0.0686 | ±0.0018 |
| 37.5 | 9.07 | 0.1279 | ±0.0027 |
| 39.6 | 9.57 | 0.0572 | ±0.0014 |

## Ordering F2-1

The phonons are the learned potential's, from a supercell of 1340 atoms. In each of 40 shells of Q, 0.25 1/Å thick, 100 vectors were drawn at random. The table gives S(Q, E) in thousandths of fm² per meV and atom, averaged over ranges of Q in 1/Å. Empty rows are skipped. Below the optical modes the scattering comes from few of the vectors, and is the least sure. Warming fills the low modes, but its thermal factor also weakens every one-phonon line, so the warm spectrum can lie under the cold one at high energies.

| Energy (meV) | 20 K, Q 0 to 2 | 20 K, Q 2 to 4 | 20 K, Q 4 to 6 | 20 K, Q 6 to 8 | 20 K, Q 8 to 10 | 300 K, Q 2 to 10 |
| --- | --- | --- | --- | --- | --- | --- |
| 0.0 to 1.0 | 2.0 | 65.5 | 39.1 | 140.8 | 195.8 | 432.4 |
| 1.0 to 2.0 | 7.2 | 115.4 | 233.9 | 434.3 | 492.6 | 1079.0 |
| 2.0 to 2.9 | 12.0 | 203.3 | 420.2 | 786.9 | 1154.5 | 1564.7 |
| 2.9 to 3.9 | 15.0 | 236.2 | 581.9 | 969.4 | 1471.3 | 1675.8 |
| 3.9 to 4.9 | 10.9 | 125.4 | 329.5 | 552.6 | 886.8 | 819.7 |
| 4.9 to 5.9 | 13.5 | 117.4 | 312.5 | 532.5 | 870.8 | 642.8 |
| 5.9 to 6.9 | 9.7 | 81.1 | 226.8 | 406.6 | 561.7 | 404.2 |
| 6.9 to 7.8 | 7.5 | 53.9 | 131.0 | 251.6 | 342.1 | 227.6 |
| 7.8 to 8.8 | 10.9 | 50.9 | 133.5 | 238.5 | 360.4 | 207.3 |
| 8.8 to 9.8 | 4.3 | 28.4 | 64.2 | 118.0 | 173.2 | 94.7 |
| 9.8 to 10.8 | 0.0 | 0.0 | 0.0 | 0.0 | 0.0 | 0.0 |
| 11.8 to 12.8 | 16.5 | 117.7 | 297.3 | 512.9 | 668.9 | 284.4 |
| 12.8 to 13.7 | 1.1 | 5.9 | 20.2 | 32.6 | 42.8 | 18.4 |
| 13.7 to 14.7 | 1.4 | 8.2 | 20.3 | 37.0 | 61.9 | 21.3 |
| 14.7 to 15.7 | 1.0 | 4.5 | 13.4 | 21.5 | 33.9 | 12.2 |
| 15.7 to 16.7 | 0.6 | 3.8 | 10.3 | 18.2 | 26.5 | 9.6 |
| 16.7 to 17.7 | 0.5 | 3.3 | 8.2 | 14.1 | 25.7 | 7.8 |
| 17.7 to 18.6 | 2.6 | 23.4 | 54.9 | 96.4 | 160.3 | 45.8 |
| 18.6 to 19.6 | 0.5 | 2.7 | 8.5 | 16.3 | 22.2 | 7.4 |
| 19.6 to 20.6 | 0.2 | 0.7 | 2.4 | 3.6 | 5.0 | 1.8 |
| 20.6 to 21.6 | 0.6 | 3.0 | 8.0 | 20.0 | 26.9 | 7.8 |
| 21.6 to 22.6 | 1.3 | 8.3 | 20.3 | 36.8 | 59.3 | 15.2 |
| 22.6 to 23.5 | 2.5 | 16.2 | 37.4 | 74.1 | 106.7 | 27.9 |
| 23.5 to 24.5 | 0.9 | 2.8 | 7.7 | 11.7 | 25.3 | 5.9 |
| 24.5 to 25.5 | 1.1 | 3.6 | 10.3 | 20.6 | 30.4 | 8.2 |
| 25.5 to 26.5 | 1.3 | 3.8 | 10.3 | 23.0 | 35.0 | 8.8 |
| 27.5 to 28.4 | 1.7 | 6.9 | 25.0 | 39.8 | 54.0 | 12.6 |
| 28.4 to 29.4 | 5.7 | 30.4 | 77.4 | 140.5 | 199.8 | 45.2 |
| 37.3 to 38.3 | 6.3 | 35.2 | 92.0 | 167.3 | 249.6 | 48.3 |

These are the peaks of the mean spectrum at 20 K. A peak is a bin, 0.49 meV wide, that stands over three combined standard errors above the dip between it and any higher one. The search starts after the first bin that lies wholly above 0.1 THz, and at most the ten highest are listed.

| Energy (meV) | THz | S (fm² per meV and atom) | Standard error of S over ten batches of directions |
| --- | --- | --- | --- |
| 3.7 | 0.89 | 0.8362 | ±0.0177 |
| 5.6 | 1.36 | 0.5114 | ±0.0134 |
| 8.6 | 2.08 | 0.2300 | ±0.0075 |
| 12.0 | 2.91 | 0.4711 | ±0.0112 |
| 14.0 | 3.38 | 0.0389 | ±0.0023 |
| 17.9 | 4.33 | 0.0878 | ±0.0048 |
| 22.8 | 5.51 | 0.0695 | ±0.0023 |
| 25.7 | 6.23 | 0.0286 | ±0.0017 |
| 28.7 | 6.94 | 0.2240 | ±0.0061 |
| 37.5 | 9.07 | 0.2721 | ±0.0055 |

## Ordering F2-186

The phonons are the learned potential's, from a supercell of 1360 atoms. In each of 40 shells of Q, 0.25 1/Å thick, 100 vectors were drawn at random. The table gives S(Q, E) in thousandths of fm² per meV and atom, averaged over ranges of Q in 1/Å. Empty rows are skipped. Below the optical modes the scattering comes from few of the vectors, and is the least sure. Warming fills the low modes, but its thermal factor also weakens every one-phonon line, so the warm spectrum can lie under the cold one at high energies.

| Energy (meV) | 20 K, Q 0 to 2 | 20 K, Q 2 to 4 | 20 K, Q 4 to 6 | 20 K, Q 6 to 8 | 20 K, Q 8 to 10 | 300 K, Q 2 to 10 |
| --- | --- | --- | --- | --- | --- | --- |
| 0.0 to 1.0 | 0.9 | 55.5 | 32.8 | 148.0 | 378.0 | 499.4 |
| 1.0 to 2.1 | 7.0 | 109.0 | 285.3 | 394.8 | 853.3 | 1101.1 |
| 2.1 to 3.1 | 17.1 | 216.3 | 562.3 | 891.7 | 1428.4 | 1705.3 |
| 3.1 to 4.2 | 12.9 | 212.6 | 519.7 | 968.2 | 1384.4 | 1441.9 |
| 4.2 to 5.2 | 10.3 | 100.6 | 249.6 | 442.5 | 646.2 | 570.6 |
| 5.2 to 6.2 | 14.3 | 136.2 | 311.3 | 603.8 | 835.0 | 625.1 |
| 6.2 to 7.3 | 10.1 | 79.3 | 179.7 | 378.3 | 504.8 | 325.9 |
| 7.3 to 8.3 | 11.0 | 58.1 | 159.0 | 279.1 | 375.6 | 236.0 |
| 8.3 to 9.4 | 4.8 | 20.8 | 57.4 | 102.3 | 173.8 | 82.2 |
| 9.4 to 10.4 | 6.3 | 46.0 | 104.4 | 195.4 | 256.6 | 112.4 |
| 10.4 to 11.4 | 1.0 | 6.1 | 13.8 | 23.5 | 43.2 | 14.6 |
| 11.4 to 12.5 | 8.0 | 58.3 | 142.7 | 248.4 | 316.1 | 122.6 |
| 12.5 to 13.5 | 4.0 | 29.5 | 73.9 | 118.2 | 169.8 | 56.5 |
| 13.5 to 14.5 | 1.1 | 6.8 | 20.1 | 37.4 | 56.4 | 19.6 |
| 14.5 to 15.6 | 1.0 | 7.1 | 17.9 | 35.8 | 52.5 | 17.5 |
| 15.6 to 16.6 | 1.0 | 6.4 | 18.1 | 33.1 | 46.3 | 15.5 |
| 16.6 to 17.7 | 0.4 | 3.1 | 9.9 | 13.7 | 20.0 | 7.3 |
| 17.7 to 18.7 | 0.3 | 1.5 | 5.5 | 7.9 | 12.0 | 4.0 |
| 18.7 to 19.7 | 1.8 | 12.7 | 32.2 | 56.3 | 87.8 | 24.3 |
| 19.7 to 20.8 | 0.1 | 1.0 | 1.6 | 3.6 | 5.2 | 1.5 |
| 20.8 to 21.8 | 1.3 | 9.3 | 22.2 | 39.3 | 63.5 | 16.2 |
| 21.8 to 22.9 | 0.9 | 5.0 | 13.1 | 25.3 | 38.5 | 9.6 |
| 22.9 to 23.9 | 1.2 | 7.2 | 16.2 | 31.4 | 48.0 | 12.1 |
| 23.9 to 24.9 | 0.9 | 4.9 | 12.0 | 22.6 | 31.8 | 8.4 |
| 24.9 to 26.0 | 1.8 | 5.8 | 17.6 | 31.0 | 53.6 | 12.3 |
| 26.0 to 27.0 | 0.8 | 2.3 | 6.3 | 10.0 | 19.9 | 4.5 |
| 27.0 to 28.1 | 1.7 | 9.6 | 25.7 | 49.4 | 65.8 | 12.9 |
| 28.1 to 29.1 | 3.3 | 15.9 | 46.9 | 82.9 | 117.7 | 24.6 |
| 30.1 to 31.2 | 1.8 | 8.2 | 26.4 | 42.1 | 57.8 | 11.7 |
| 36.4 to 37.4 | 2.3 | 15.3 | 39.4 | 67.0 | 94.6 | 17.3 |
| 37.4 to 38.4 | 2.2 | 12.3 | 30.5 | 50.2 | 82.7 | 14.3 |
| 39.5 to 40.5 | 1.6 | 7.3 | 20.6 | 30.6 | 56.2 | 7.9 |

These are the peaks of the mean spectrum at 20 K. A peak is a bin, 0.52 meV wide, that stands over three combined standard errors above the dip between it and any higher one. The search starts after the first bin that lies wholly above 0.1 THz, and at most the ten highest are listed.

| Energy (meV) | THz | S (fm² per meV and atom) | Standard error of S over ten batches of directions |
| --- | --- | --- | --- |
| 3.4 | 0.82 | 0.8477 | ±0.0248 |
| 5.5 | 1.32 | 0.5229 | ±0.0107 |
| 10.1 | 2.45 | 0.2078 | ±0.0054 |
| 11.7 | 2.83 | 0.3828 | ±0.0080 |
| 13.2 | 3.20 | 0.1918 | ±0.0077 |
| 28.3 | 6.85 | 0.1286 | ±0.0029 |
| 30.4 | 7.35 | 0.0669 | ±0.0019 |
| 36.6 | 8.86 | 0.0680 | ±0.0017 |
| 37.7 | 9.11 | 0.0878 | ±0.0020 |
| 39.7 | 9.61 | 0.0574 | ±0.0016 |

## Limits

As a test, six supercells were drawn from the harmonic phonons' own distribution of displacements, with zero-point motion. This is the rms force that the harmonic constants miss in them, as a share of the whole, at the first of 100, 300 and 600 K where it passes 40%. The test's supercell is smaller than the phonons', and has harmonic constants of its own. A large share need not shift an element's mean frequency much.

| T (K) | All atoms of ordering F2-19 | Cl | I | Au |
| --- | --- | --- | --- | --- |
| 600 | 51% | 44% | 45% | 54% |

| T (K) | All atoms of ordering F2-64 | Au | Cl | I |
| --- | --- | --- | --- | --- |
| 600 | 53% | 59% | 47% | 43% |

| T (K) | All atoms of ordering F2-1 | Cl | I | Au |
| --- | --- | --- | --- | --- |
| 300 | 37% | 30% | 31% | 41% |
| 600 | 53% | 43% | 46% | 57% |

| T (K) | All atoms of ordering F2-186 | Au | Cl | I |
| --- | --- | --- | --- | --- |
| 300 | 36% | 40% | 32% | 30% |
| 600 | 58% | 65% | 50% | 44% |

The bars cover the sampling alone. Incoherent scattering, absorption, scattering by several phonons and the modes' widths are left out, as is which Q and E an instrument can reach. In ordering F2-19 51% of the rms force at 600 K isn't harmonic, so its values at that temperature and above are rough. In ordering F2-64 53% of the rms force at 600 K isn't harmonic, so its values at that temperature and above are rough. In ordering F2-1 53% of the rms force at 600 K isn't harmonic, so its values at that temperature and above are rough. For Au in ordering F2-1 41% of the rms force isn't harmonic at 300 K, so that element's motion is rough from there. In ordering F2-186 58% of the rms force at 600 K isn't harmonic, so its values at that temperature and above are rough. For Au in ordering F2-186 40% of the rms force isn't harmonic at 300 K, so that element's motion is rough from there. No separate long-range electric term is added to the phonons, so the splitting of longitudinal from transverse optical modes is missing at Γ and rough near it.
